# Inelastic neutron scattering: Cs15Na3Nb2V2AsPO24, polymorph F2

The nominal charges in Cs15Na3Nb2V2AsPO24 are Cs +1, Na +1, Nb +5, V +5, As +5, P +5 and O -2.

The phonons here are calculated in the learned interatomic potential that was used for the structure search.

A neutron that creates a phonon loses that phonon's energy, so the scattering at each momentum transfer Q maps the spectrum. For one mode of angular frequency ω and eigenvector e, the strength is |Σ b·exp(−Q·U·Q/2)·(Q·e)/√m|²·(n + 1)·ħ/(2ω). Σ runs over the primitive cell's N atoms, b is the natural element's coherent scattering length in pymatgen's table, U the atom's mean square displacement, m its mass and n the mode's occupation. The dynamical matrix is taken at Q with the atoms' positions in its phases, so e already holds the phase factor through which the atoms interfere. S(Q, E) is the sum of the strengths in an energy bin, averaged over the directions of Q, and divided by N and by the bin's width. Modes under 0.1 THz are left out.

Polymorph F2 is an ensemble of orderings. This covers ordering F2-5 (P1, 48 atoms), ordering F2-16 (P1, 48 atoms) and ordering F2-38 (P1, 48 atoms), which stand for 44%, 30% and 25% of its weight at 300 K, each for itself and for any uncalculated orderings that are assigned to it.

## Ordering F2-5

The phonons are the learned potential's, from a supercell of 1872 atoms. In each of 40 shells of Q, 0.25 1/Å thick, 100 vectors were drawn at random. The table gives S(Q, E) in thousandths of fm² per meV and atom, averaged over ranges of Q in 1/Å. Empty rows are skipped. Below the optical modes the scattering comes from few of the vectors, and is the least sure. Warming fills the low modes, but its thermal factor also weakens every one-phonon line, so the warm spectrum can lie under the cold one at high energies.

| Energy (meV) | 20 K, Q 0 to 2 | 20 K, Q 2 to 4 | 20 K, Q 4 to 6 | 20 K, Q 6 to 8 | 20 K, Q 8 to 10 | 300 K, Q 2 to 10 |
| --- | --- | --- | --- | --- | --- | --- |
| 0.0 to 2.6 | 0.7 | 13.2 | 41.8 | 57.4 | 89.9 | 220.9 |
| 2.6 to 5.2 | 4.5 | 51.9 | 138.0 | 233.9 | 333.7 | 431.1 |
| 5.2 to 7.8 | 6.7 | 60.0 | 159.8 | 271.3 | 392.2 | 360.7 |
| 7.8 to 10.4 | 4.9 | 41.4 | 111.1 | 190.1 | 270.7 | 198.4 |
| 10.4 to 13.0 | 4.2 | 32.8 | 85.0 | 146.2 | 197.6 | 122.5 |
| 13.0 to 15.6 | 6.0 | 45.7 | 118.7 | 193.8 | 269.0 | 146.9 |
| 15.6 to 18.2 | 6.0 | 46.6 | 118.3 | 198.9 | 275.5 | 136.4 |
| 18.2 to 20.8 | 2.6 | 20.0 | 53.1 | 84.5 | 121.5 | 58.7 |
| 20.8 to 23.4 | 1.2 | 9.9 | 24.7 | 40.5 | 59.2 | 27.4 |
| 23.4 to 26.0 | 0.9 | 6.0 | 15.8 | 26.4 | 37.7 | 16.8 |
| 26.0 to 28.6 | 0.4 | 2.6 | 7.0 | 11.8 | 17.6 | 7.3 |
| 28.6 to 31.2 | 0.2 | 1.3 | 3.7 | 6.0 | 9.3 | 3.6 |
| 31.2 to 33.8 | 0.3 | 1.5 | 4.4 | 6.1 | 9.4 | 3.6 |
| 33.8 to 36.4 | 1.9 | 11.6 | 28.0 | 45.6 | 60.1 | 15.4 |
| 36.4 to 39.0 | 1.9 | 12.5 | 29.7 | 51.3 | 65.8 | 18.5 |
| 39.0 to 41.6 | 1.9 | 11.7 | 27.2 | 48.4 | 65.7 | 19.5 |
| 41.6 to 44.2 | 1.3 | 6.5 | 15.8 | 27.4 | 39.2 | 11.4 |
| 44.2 to 46.8 | 1.4 | 7.1 | 16.9 | 29.5 | 41.3 | 12.9 |
| 46.8 to 49.4 | 0.8 | 4.8 | 12.3 | 21.4 | 28.6 | 8.2 |
| 49.4 to 52.0 | 0.4 | 2.7 | 6.8 | 11.6 | 15.9 | 4.1 |
| 52.0 to 54.6 | 0.6 | 3.4 | 8.6 | 14.5 | 21.8 | 5.9 |
| 67.6 to 70.2 | 0.4 | 2.0 | 7.1 | 10.9 | 17.5 | 4.4 |
| 70.2 to 72.8 | 0.2 | 1.0 | 3.6 | 5.4 | 8.4 | 2.3 |
| 88.4 to 91.0 | 0.3 | 2.2 | 5.7 | 9.4 | 15.7 | 3.8 |
| 91.0 to 93.6 | 0.4 | 3.5 | 9.2 | 14.7 | 22.5 | 6.0 |
| 93.6 to 96.2 | 0.0 | 0.0 | 0.0 | 0.1 | 0.1 | 0.0 |
| 96.2 to 98.8 | 0.2 | 1.5 | 3.7 | 6.4 | 9.1 | 2.6 |
| 98.8 to 101.4 | 0.6 | 3.9 | 9.3 | 17.1 | 23.9 | 6.7 |
| 101.4 to 104.0 | 1.3 | 6.1 | 14.3 | 25.7 | 36.7 | 9.9 |
| 104.0 to 106.6 | 0.1 | 0.8 | 1.9 | 3.5 | 4.6 | 1.3 |
| 111.8 to 114.5 | 0.3 | 0.8 | 2.1 | 4.4 | 6.4 | 1.6 |
| 122.3 to 124.9 | 0.1 | 0.9 | 1.2 | 3.6 | 3.6 | 1.3 |
| 124.9 to 127.5 | 0.1 | 1.7 | 2.4 | 6.2 | 6.6 | 2.2 |
| 127.5 to 130.1 | 0.0 | 0.0 | 0.0 | 0.2 | 0.1 | 0.0 |

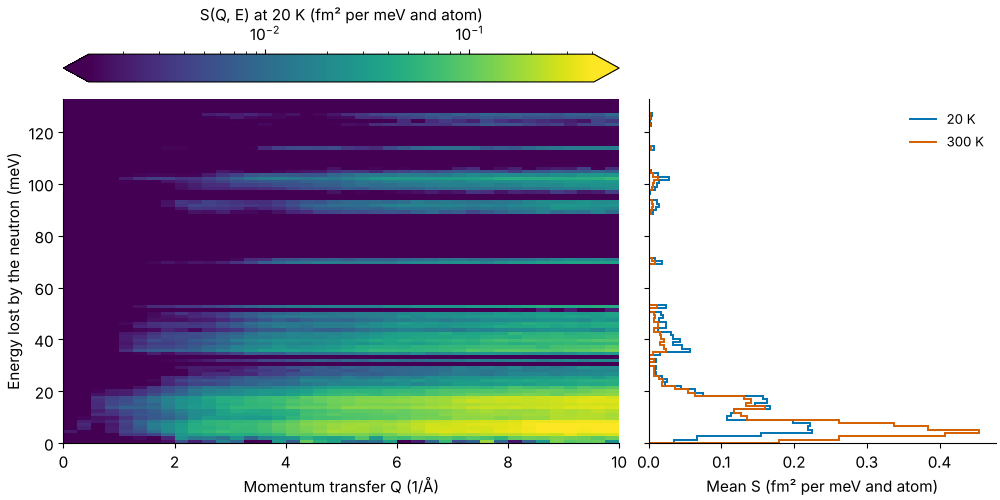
The coherent one-phonon scattering by a powder of ordering F2-5 at 20 K (left, on a logarithmic scale), and its mean over Q from 2 to 10 1/Å at two temperatures (right). The speckle comes from sampling 100 vectors in each shell of Q.

These are the peaks of the mean spectrum at 20 K. A peak is a bin, 1.30 meV wide, that stands over three combined standard errors above the dip between it and any higher one. The search starts after the first bin that lies wholly above 0.1 THz, and at most the ten highest are listed.

| Energy (meV) | THz | S (fm² per meV and atom) | Standard error of S over ten batches of directions |
| --- | --- | --- | --- |
| 4.6 | 1.10 | 0.2245 | ±0.0018 |
| 13.7 | 3.30 | 0.1670 | ±0.0013 |
| 16.3 | 3.93 | 0.1621 | ±0.0016 |
| 24.1 | 5.82 | 0.0249 | ±0.0004 |
| 35.8 | 8.65 | 0.0566 | ±0.0006 |
| 39.7 | 9.59 | 0.0433 | ±0.0005 |
| 46.2 | 11.16 | 0.0240 | ±0.0003 |
| 48.8 | 11.79 | 0.0197 | ±0.0004 |
| 52.7 | 12.74 | 0.0241 | ±0.0004 |
| 102.1 | 24.69 | 0.0277 | ±0.0001 |

## Ordering F2-16

The phonons are the learned potential's, from a supercell of 1872 atoms. In each of 40 shells of Q, 0.25 1/Å thick, 100 vectors were drawn at random. The table gives S(Q, E) in thousandths of fm² per meV and atom, averaged over ranges of Q in 1/Å. Empty rows are skipped. Below the optical modes the scattering comes from few of the vectors, and is the least sure. Warming fills the low modes, but its thermal factor also weakens every one-phonon line, so the warm spectrum can lie under the cold one at high energies.

| Energy (meV) | 20 K, Q 0 to 2 | 20 K, Q 2 to 4 | 20 K, Q 4 to 6 | 20 K, Q 6 to 8 | 20 K, Q 8 to 10 | 300 K, Q 2 to 10 |
| --- | --- | --- | --- | --- | --- | --- |
| 0.0 to 2.6 | 0.7 | 13.2 | 38.6 | 53.2 | 82.2 | 210.8 |
| 2.6 to 5.2 | 4.0 | 50.0 | 131.5 | 226.6 | 319.9 | 430.5 |
| 5.2 to 7.8 | 6.5 | 61.0 | 159.7 | 272.4 | 394.3 | 365.0 |
| 7.8 to 10.4 | 5.0 | 42.3 | 114.1 | 195.2 | 277.2 | 203.1 |
| 10.4 to 13.0 | 4.3 | 32.9 | 87.0 | 149.4 | 199.4 | 125.0 |
| 13.0 to 15.6 | 6.4 | 48.4 | 125.5 | 205.6 | 287.4 | 157.0 |
| 15.6 to 18.2 | 5.7 | 43.9 | 110.1 | 185.7 | 256.8 | 125.9 |
| 18.2 to 20.8 | 2.7 | 19.7 | 53.6 | 83.5 | 120.2 | 58.6 |
| 20.8 to 23.4 | 1.2 | 10.0 | 24.9 | 40.0 | 59.3 | 27.4 |
| 23.4 to 26.0 | 0.9 | 6.1 | 15.8 | 27.0 | 37.9 | 16.9 |
| 26.0 to 28.6 | 0.4 | 2.7 | 7.1 | 12.1 | 17.6 | 7.3 |
| 28.6 to 31.2 | 0.4 | 2.2 | 6.2 | 9.5 | 14.6 | 5.7 |
| 31.2 to 33.8 | 0.1 | 0.6 | 2.0 | 2.6 | 4.1 | 1.6 |
| 33.8 to 36.4 | 1.9 | 11.7 | 28.1 | 45.8 | 60.3 | 15.4 |
| 36.4 to 39.0 | 2.0 | 13.2 | 31.5 | 54.9 | 70.8 | 20.1 |
| 39.0 to 41.6 | 1.9 | 11.3 | 25.7 | 46.0 | 62.2 | 18.1 |
| 41.6 to 44.2 | 1.1 | 5.9 | 14.6 | 24.2 | 34.4 | 10.2 |
| 44.2 to 46.8 | 1.2 | 5.9 | 14.0 | 23.9 | 34.8 | 10.5 |
| 46.8 to 49.4 | 1.1 | 5.5 | 14.9 | 25.8 | 35.4 | 10.4 |
| 49.4 to 52.1 | 0.8 | 5.1 | 11.8 | 21.1 | 28.8 | 8.0 |
| 52.1 to 54.7 | 0.4 | 1.9 | 4.7 | 7.7 | 12.2 | 3.2 |
| 67.7 to 70.3 | 0.4 | 2.0 | 7.1 | 10.9 | 17.5 | 4.4 |
| 70.3 to 72.9 | 0.2 | 1.0 | 3.6 | 5.4 | 8.3 | 2.2 |
| 88.5 to 91.1 | 0.3 | 2.2 | 6.0 | 9.8 | 16.3 | 3.9 |
| 91.1 to 93.7 | 0.4 | 3.3 | 8.8 | 14.2 | 21.3 | 5.7 |
| 93.7 to 96.3 | 0.0 | 0.1 | 0.2 | 0.2 | 0.5 | 0.1 |
| 96.3 to 98.9 | 0.1 | 0.9 | 2.3 | 4.1 | 5.7 | 1.7 |
| 98.9 to 101.5 | 0.7 | 4.8 | 11.7 | 21.6 | 30.6 | 8.7 |
| 101.5 to 104.1 | 1.3 | 5.7 | 13.4 | 23.6 | 34.0 | 9.2 |
| 104.1 to 106.7 | 0.1 | 0.8 | 1.9 | 3.5 | 4.6 | 1.3 |
| 111.9 to 114.5 | 0.3 | 0.8 | 2.1 | 4.4 | 6.4 | 1.6 |
| 122.3 to 124.9 | 0.1 | 0.9 | 1.2 | 3.6 | 3.6 | 1.3 |
| 124.9 to 127.5 | 0.1 | 1.7 | 2.4 | 6.2 | 6.6 | 2.1 |
| 127.5 to 130.1 | 0.0 | 0.0 | 0.0 | 0.1 | 0.1 | 0.0 |

These are the peaks of the mean spectrum at 20 K. A peak is a bin, 1.30 meV wide, that stands over three combined standard errors above the dip between it and any higher one. The search starts after the first bin that lies wholly above 0.1 THz, and at most the ten highest are listed.

| Energy (meV) | THz | S (fm² per meV and atom) | Standard error of S over ten batches of directions |
| --- | --- | --- | --- |
| 5.9 | 1.42 | 0.2227 | ±0.0022 |
| 13.7 | 3.30 | 0.1752 | ±0.0018 |
| 24.1 | 5.82 | 0.0290 | ±0.0006 |
| 35.8 | 8.65 | 0.0570 | ±0.0006 |
| 39.7 | 9.60 | 0.0443 | ±0.0007 |
| 44.9 | 10.86 | 0.0265 | ±0.0005 |
| 47.5 | 11.48 | 0.0243 | ±0.0003 |
| 50.1 | 12.11 | 0.0310 | ±0.0004 |
| 69.6 | 16.83 | 0.0187 | ±0.0002 |
| 102.1 | 24.70 | 0.0263 | ±0.0002 |

## Ordering F2-38

The phonons are the learned potential's, from a supercell of 1872 atoms. In each of 40 shells of Q, 0.25 1/Å thick, 100 vectors were drawn at random. The table gives S(Q, E) in thousandths of fm² per meV and atom, averaged over ranges of Q in 1/Å. Empty rows are skipped. Below the optical modes the scattering comes from few of the vectors, and is the least sure. Warming fills the low modes, but its thermal factor also weakens every one-phonon line, so the warm spectrum can lie under the cold one at high energies.

| Energy (meV) | 20 K, Q 0 to 2 | 20 K, Q 2 to 4 | 20 K, Q 4 to 6 | 20 K, Q 6 to 8 | 20 K, Q 8 to 10 | 300 K, Q 2 to 10 |
| --- | --- | --- | --- | --- | --- | --- |
| 0.0 to 2.6 | 2.1 | 31.2 | 78.7 | 120.9 | 169.2 | 325.2 |
| 2.6 to 5.2 | 6.9 | 69.2 | 179.0 | 295.3 | 409.7 | 443.4 |
| 5.2 to 7.8 | 6.7 | 60.3 | 157.3 | 266.1 | 371.9 | 313.0 |
| 7.8 to 10.4 | 5.4 | 46.4 | 123.9 | 206.1 | 289.7 | 190.8 |
| 10.4 to 13.1 | 4.3 | 34.9 | 87.8 | 143.2 | 192.7 | 105.9 |
| 13.1 to 15.7 | 6.4 | 46.7 | 120.1 | 196.9 | 274.1 | 139.9 |
| 15.7 to 18.3 | 3.9 | 29.4 | 76.5 | 127.5 | 175.9 | 81.5 |
| 18.3 to 20.9 | 2.7 | 22.6 | 58.1 | 91.7 | 130.6 | 59.2 |
| 20.9 to 23.5 | 1.5 | 12.0 | 30.7 | 48.1 | 70.1 | 30.9 |
| 23.5 to 26.1 | 0.8 | 4.8 | 11.5 | 20.6 | 29.6 | 11.8 |
| 26.1 to 28.7 | 0.4 | 2.6 | 7.1 | 12.1 | 17.0 | 7.0 |
| 28.7 to 31.3 | 0.5 | 2.6 | 7.7 | 12.5 | 19.4 | 7.2 |
| 31.3 to 33.9 | 0.2 | 1.7 | 3.7 | 6.3 | 9.2 | 2.9 |
| 33.9 to 36.5 | 1.8 | 11.0 | 26.3 | 43.3 | 54.3 | 12.1 |
| 36.5 to 39.2 | 1.8 | 12.1 | 27.8 | 48.1 | 63.5 | 17.7 |
| 39.2 to 41.8 | 2.5 | 15.2 | 35.9 | 60.4 | 78.3 | 19.6 |
| 41.8 to 44.4 | 0.8 | 4.2 | 10.0 | 16.9 | 23.6 | 6.3 |
| 44.4 to 47.0 | 1.4 | 6.6 | 15.5 | 27.2 | 37.8 | 10.3 |
| 47.0 to 49.6 | 0.7 | 3.8 | 10.1 | 17.4 | 23.5 | 6.0 |
| 49.6 to 52.2 | 0.7 | 4.7 | 11.5 | 20.2 | 28.0 | 6.6 |
| 52.2 to 54.8 | 0.3 | 1.7 | 4.5 | 8.3 | 11.6 | 3.1 |
| 67.9 to 70.5 | 0.4 | 2.2 | 7.2 | 10.3 | 17.0 | 4.2 |
| 70.5 to 73.1 | 0.2 | 0.9 | 3.4 | 5.4 | 8.5 | 2.2 |
| 88.8 to 91.4 | 0.3 | 2.3 | 6.0 | 9.9 | 15.0 | 3.4 |
| 91.4 to 94.0 | 0.3 | 2.4 | 6.2 | 9.8 | 15.8 | 4.0 |
| 94.0 to 96.6 | 0.1 | 0.9 | 2.5 | 4.1 | 6.1 | 1.5 |
| 96.6 to 99.2 | 0.2 | 1.5 | 4.0 | 6.7 | 9.4 | 2.5 |
| 99.2 to 101.8 | 0.8 | 4.7 | 11.0 | 19.7 | 28.4 | 7.0 |
| 101.8 to 104.4 | 1.2 | 5.7 | 13.5 | 23.8 | 32.5 | 8.1 |
| 104.4 to 107.0 | 0.0 | 0.2 | 0.5 | 1.0 | 1.5 | 0.3 |
| 112.3 to 114.9 | 0.3 | 0.7 | 2.2 | 4.3 | 6.0 | 1.5 |
| 122.7 to 125.3 | 0.1 | 0.9 | 1.2 | 3.4 | 3.2 | 1.1 |
| 125.3 to 127.9 | 0.1 | 1.6 | 2.2 | 6.1 | 6.2 | 2.0 |
| 127.9 to 130.5 | 0.0 | 0.1 | 0.1 | 0.4 | 0.4 | 0.1 |

These are the peaks of the mean spectrum at 20 K. A peak is a bin, 1.31 meV wide, that stands over three combined standard errors above the dip between it and any higher one. The search starts after the first bin that lies wholly above 0.1 THz, and at most the ten highest are listed.

| Energy (meV) | THz | S (fm² per meV and atom) | Standard error of S over ten batches of directions |
| --- | --- | --- | --- |
| 3.3 | 0.79 | 0.2479 | ±0.0032 |
| 13.7 | 3.31 | 0.1618 | ±0.0011 |
| 18.9 | 4.58 | 0.1048 | ±0.0013 |
| 21.5 | 5.21 | 0.0694 | ±0.0010 |
| 25.5 | 6.15 | 0.0236 | ±0.0004 |
| 37.2 | 9.00 | 0.0442 | ±0.0005 |
| 39.8 | 9.63 | 0.0499 | ±0.0006 |
| 45.0 | 10.89 | 0.0288 | ±0.0003 |
| 50.3 | 12.15 | 0.0208 | ±0.0004 |
| 102.5 | 24.78 | 0.0280 | ±0.0002 |

## Limits

As a test, six supercells were drawn from the harmonic phonons' own distribution of displacements, with zero-point motion. This is the rms force that the harmonic constants miss in them, as a share of the whole, at the first of 100, 300 and 600 K where it passes 40%. The test's supercell is smaller than the phonons', and has harmonic constants of its own. A large share need not shift an element's mean frequency much.

| T (K) | All atoms of ordering F2-5 | O | Na | P | V | As | Nb | Cs |
| --- | --- | --- | --- | --- | --- | --- | --- | --- |
| 300 | 35% | 42% | 44% | 24% | 20% | 27% | 26% | 39% |
| 600 | 51% | 60% | 57% | 31% | 29% | 31% | 32% | 59% |

| T (K) | All atoms of ordering F2-16 | O | Na | P | V | As | Nb | Cs |
| --- | --- | --- | --- | --- | --- | --- | --- | --- |
| 300 | 36% | 43% | 44% | 22% | 21% | 24% | 27% | 46% |
| 600 | 56% | 64% | 59% | 31% | 30% | 29% | 39% | 69% |

| T (K) | All atoms of ordering F2-38 | O | Na | P | V | As | Nb | Cs |
| --- | --- | --- | --- | --- | --- | --- | --- | --- |
| 300 | 48% | 57% | 42% | 20% | 29% | 33% | 34% | 49% |

The bars cover the sampling alone. Incoherent scattering, absorption, scattering by several phonons and the modes' widths are left out, as is which Q and E an instrument can reach. With the force constants interpolated between the supercell's own wave vectors, ordering F2-5 has imaginary modes down to 0.07i THz, which are left out of any sum that meets them. At q = (−1/13, 1/13, −1/13) in the conventional cell's reciprocal axes, interpolation gives 0.07i THz, and a supercell that holds that wave vector gives 0.19 THz. So that mode is an artefact of the interpolation. With the force constants interpolated between the supercell's own wave vectors, ordering F2-16 has imaginary modes down to 0.04i THz, which are left out of any sum that meets them. They may be artefacts of that interpolation. With the force constants interpolated between the supercell's own wave vectors, ordering F2-38 has imaginary modes down to 0.18i THz, which are left out of any sum that meets them. At q = (−1/9, 1/9, −1/9) in the conventional cell's reciprocal axes, interpolation gives 0.18i THz, and a supercell that holds that wave vector gives 0.29 THz. So that mode is an artefact of the interpolation. In ordering F2-5 51% of the rms force at 600 K isn't harmonic, so its values at that temperature and above are rough. For Na in ordering F2-5 44% of the rms force isn't harmonic at 300 K, so that element's motion is rough from there. In ordering F2-16 56% of the rms force at 600 K isn't harmonic, so its values at that temperature and above are rough. For Cs in ordering F2-16 46% of the rms force isn't harmonic at 300 K, so that element's motion is rough from there. In ordering F2-38 48% of the rms force at 300 K isn't harmonic, so its values at that temperature and above are rough. No separate long-range electric term is added to the phonons, so the splitting of longitudinal from transverse optical modes is missing at Γ and rough near it.
